# Inelastic neutron scattering: ErCrInO5, polymorph S442

The nominal charges in ErCrInO5 are Er +3, Cr +6, In +1 and O -2.

The phonons here are calculated in the learned interatomic potential that was used for the structure search.

A neutron that creates a phonon loses that phonon's energy, so the scattering at each momentum transfer Q maps the spectrum. For one mode of angular frequency ω and eigenvector e, the strength is |Σ b·exp(−Q·U·Q/2)·(Q·e)/√m|²·(n + 1)·ħ/(2ω). Σ runs over the primitive cell's N atoms, b is the natural element's coherent scattering length in pymatgen's table, U the atom's mean square displacement, m its mass and n the mode's occupation. The dynamical matrix is taken at Q with the atoms' positions in its phases, so e already holds the phase factor through which the atoms interfere. S(Q, E) is the sum of the strengths in an energy bin, averaged over the directions of Q, and divided by N and by the bin's width. Modes under 0.1 THz are left out.

## Polymorph S442

The phonons are the learned potential's, from a supercell of 3200 atoms. In each of 40 shells of Q, 0.25 1/Å thick, 100 vectors were drawn at random. The table gives S(Q, E) in thousandths of fm² per meV and atom, averaged over ranges of Q in 1/Å. Empty rows are skipped. Below the optical modes the scattering comes from few of the vectors, and is the least sure. Warming fills the low modes, but its thermal factor also weakens every one-phonon line, so the warm spectrum can lie under the cold one at high energies.

| Energy (meV) | 20 K, Q 0 to 2 | 20 K, Q 2 to 4 | 20 K, Q 4 to 6 | 20 K, Q 6 to 8 | 20 K, Q 8 to 10 | 300 K, Q 2 to 10 |
| --- | --- | --- | --- | --- | --- | --- |
| 0.0 to 2.6 | 0.0 | 2.1 | 0.9 | 6.5 | 11.4 | 47.5 |
| 2.6 to 5.3 | 0.5 | 11.0 | 26.2 | 51.9 | 68.7 | 115.6 |
| 5.3 to 7.9 | 0.5 | 13.2 | 25.9 | 54.9 | 74.2 | 96.7 |
| 7.9 to 10.6 | 0.6 | 12.5 | 25.9 | 45.8 | 70.6 | 85.7 |
| 10.6 to 13.2 | 0.7 | 15.2 | 29.3 | 59.3 | 100.3 | 112.8 |
| 13.2 to 15.8 | 0.7 | 13.4 | 28.4 | 57.6 | 91.3 | 89.4 |
| 15.8 to 18.5 | 0.4 | 7.9 | 16.5 | 31.2 | 50.5 | 44.8 |
| 18.5 to 21.1 | 0.7 | 7.8 | 19.1 | 34.9 | 49.7 | 38.8 |
| 21.1 to 23.8 | 0.9 | 7.5 | 17.3 | 33.8 | 49.1 | 33.3 |
| 23.8 to 26.4 | 0.9 | 9.2 | 24.2 | 46.3 | 62.7 | 44.7 |
| 26.4 to 29.0 | 0.8 | 9.0 | 23.1 | 41.8 | 60.0 | 39.7 |
| 29.0 to 31.7 | 0.8 | 11.1 | 27.8 | 49.3 | 71.6 | 44.4 |
| 31.7 to 34.3 | 0.6 | 7.4 | 21.8 | 37.9 | 54.0 | 33.1 |
| 34.3 to 37.0 | 0.6 | 6.7 | 17.1 | 29.7 | 47.3 | 27.3 |
| 37.0 to 39.6 | 0.7 | 8.1 | 21.6 | 38.5 | 55.0 | 32.2 |
| 39.6 to 42.2 | 0.9 | 9.7 | 26.6 | 47.2 | 68.9 | 39.0 |
| 42.2 to 44.9 | 1.1 | 11.9 | 32.2 | 58.1 | 81.3 | 46.9 |
| 44.9 to 47.5 | 1.7 | 15.8 | 38.9 | 75.4 | 108.8 | 60.8 |
| 47.5 to 50.2 | 1.4 | 11.6 | 31.2 | 52.4 | 76.6 | 43.0 |
| 50.2 to 52.8 | 1.4 | 10.4 | 28.0 | 48.8 | 72.9 | 39.3 |
| 52.8 to 55.4 | 1.5 | 9.2 | 24.5 | 42.0 | 64.9 | 34.2 |
| 55.4 to 58.1 | 1.8 | 10.3 | 28.1 | 52.9 | 79.3 | 41.0 |
| 58.1 to 60.7 | 1.8 | 9.1 | 24.6 | 42.8 | 66.6 | 33.8 |
| 60.7 to 63.4 | 1.4 | 6.9 | 18.0 | 32.1 | 50.9 | 25.2 |
| 63.4 to 66.0 | 1.2 | 5.1 | 14.2 | 25.3 | 36.9 | 19.2 |
| 66.0 to 68.6 | 0.8 | 4.7 | 11.7 | 21.0 | 33.9 | 16.6 |
| 68.6 to 71.3 | 0.6 | 3.3 | 9.2 | 15.5 | 24.2 | 12.1 |
| 71.3 to 73.9 | 0.6 | 2.5 | 7.4 | 11.5 | 19.9 | 9.7 |
| 73.9 to 76.6 | 0.4 | 1.9 | 5.0 | 9.6 | 14.8 | 7.2 |
| 76.6 to 79.2 | 1.0 | 3.8 | 10.0 | 19.9 | 29.3 | 14.6 |
| 79.2 to 81.8 | 0.7 | 2.4 | 6.8 | 11.7 | 20.1 | 9.4 |
| 81.8 to 84.5 | 0.8 | 3.0 | 7.1 | 13.6 | 22.6 | 10.5 |
| 84.5 to 87.1 | 0.7 | 2.7 | 7.2 | 13.6 | 21.8 | 9.9 |
| 87.1 to 89.8 | 0.2 | 0.9 | 2.1 | 3.8 | 5.7 | 2.8 |
| 89.8 to 92.4 | 0.2 | 1.1 | 2.9 | 5.7 | 8.0 | 3.7 |
| 92.4 to 95.0 | 0.1 | 0.3 | 0.8 | 1.5 | 2.1 | 1.0 |
| 97.7 to 100.3 | 0.1 | 0.5 | 0.9 | 1.7 | 2.8 | 0.9 |
| 100.3 to 103.0 | 0.2 | 1.2 | 2.5 | 5.1 | 6.6 | 2.5 |
| 103.0 to 105.6 | 0.1 | 0.8 | 2.0 | 3.8 | 5.4 | 2.0 |

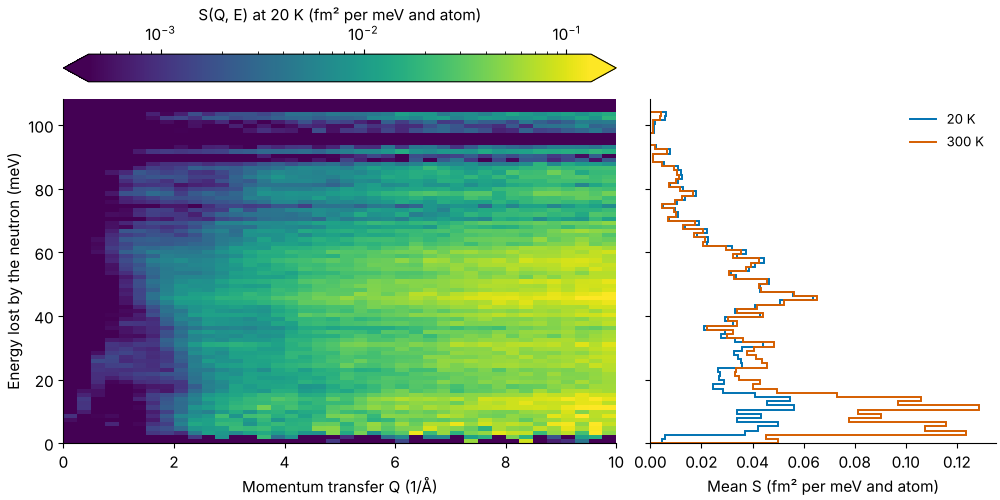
The coherent one-phonon scattering by a powder of S442 at 20 K (left, on a logarithmic scale), and its mean over Q from 2 to 10 1/Å at two temperatures (right). The speckle comes from sampling 100 vectors in each shell of Q.

These are the peaks of the mean spectrum at 20 K. A peak is a bin, 1.32 meV wide, that stands over three combined standard errors above the dip between it and any higher one. The search starts after the first bin that lies wholly above 0.1 THz, and at most the ten highest are listed.

| Energy (meV) | THz | S (fm² per meV and atom) | Standard error of S over ten batches of directions |
| --- | --- | --- | --- |
| 5.9 | 1.44 | 0.0501 | ±0.0024 |
| 8.6 | 2.07 | 0.0434 | ±0.0020 |
| 11.2 | 2.71 | 0.0563 | ±0.0016 |
| 13.9 | 3.35 | 0.0546 | ±0.0012 |
| 24.4 | 5.90 | 0.0359 | ±0.0007 |
| 31.0 | 7.50 | 0.0440 | ±0.0012 |
| 40.3 | 9.73 | 0.0430 | ±0.0007 |
| 45.5 | 11.01 | 0.0636 | ±0.0011 |
| 57.4 | 13.88 | 0.0444 | ±0.0012 |
| 60.1 | 14.52 | 0.0376 | ±0.0008 |

## Limits

As a test, six supercells were drawn from the harmonic phonons' own distribution of displacements, with zero-point motion. This is the rms force that the harmonic constants miss in them, as a share of the whole, at the first of 100, 300 and 600 K where it passes 40%. The test's supercell is smaller than the phonons', and has harmonic constants of its own. A large share need not shift an element's mean frequency much.

| T (K) | All atoms of S442 | O | Cr | In | Er |
| --- | --- | --- | --- | --- | --- |
| 300 | 32% | 30% | 42% | 28% | 24% |
| 600 | 44% | 43% | 54% | 34% | 36% |

The bars cover the sampling alone. Incoherent scattering, absorption, scattering by several phonons and the modes' widths are left out, as is which Q and E an instrument can reach. In S442 44% of the rms force at 600 K isn't harmonic, so its values at that temperature and above are rough. For Cr in S442 42% of the rms force isn't harmonic at 300 K, so that element's motion is rough from there. No separate long-range electric term is added to the phonons, so the splitting of longitudinal from transverse optical modes is missing at Γ and rough near it. Neutrons are strongly absorbed by natural In, and that absorption is left out. The potential has no spins, and magnetic scattering is left out.
